# Photoelasticity: Zr2Ti2Mn3Fe2Sn3F44, polymorph F1

The nominal charges in Zr2Ti2Mn3Fe2Sn3F44 are Zr +4, Ti +4, Mn +4, Fe +2, Sn +4 and F -1.

## Ordering F1-6 (P1)

It stands for 79% of the polymorph at 300 K. Its modes are its own, so what follows isn't averaged with other orderings.

The modes are from r²SCAN+rVV10 with a Hubbard U of 3.79 eV on Fe and 5.39 eV on Mn, and the response to a field from HSE06, in our DFT code. The log of the vibrations tells of the spins and the U.

A strain changes the refractive indices. The photoelastic tensor p is the slope of the inverse of ε∞ against the strain.

The relaxed cell was strained in each of the six ways, in both senses, with the atoms held at their fractional places. The stress in GPa, positive in tension, and the forces in eV/Å are from r²SCAN+rVV10 with a Hubbard U of 3.79 eV on Fe and 5.39 eV on Mn on a mesh of 5×5×3 k-points. ε∞ is from HSE06 on a mesh of 2×2×2. Shears are engineering strains, and tensors are listed as xx, yy, zz, yz, xz and xy. Our DFT code returned:

```
strain xx +1%
stress 2.9753 0.4953 0.3710 -0.0142 0.0295 0.0042
ε∞ 2.500734 2.477504 2.533768 0.003916 0.000462 0.002117
F1 0.00936 -0.01170 -0.00240
F2 0.00145 -0.00316 -0.00701
F3 -0.01487 -0.00906 0.01158
F4 0.19943 0.00304 0.08403
F5 0.01437 0.00327 -0.00875
F6 0.00322 -0.00148 0.00318
F7 0.00723 0.05029 -0.00854
F8 -0.04365 0.01937 -0.00066
F9 0.03372 0.03326 -0.01473
F10 0.01519 0.00205 -0.02244
F11 -0.04610 -0.00454 -0.00866
F12 0.00253 0.00649 0.03909
F13 0.00541 0.00011 -0.03197
F14 -0.02773 -0.00088 -0.01763
F15 0.22165 0.00741 0.00215
F16 0.04022 -0.05293 0.05539
F17 0.00320 0.00480 0.00298
F18 -0.05732 -0.04165 0.00953
F19 -0.04455 -0.02903 -0.01597
F20 0.03933 -0.01929 0.02850
F21 -0.03239 0.00218 -0.01089
F22 -0.06891 -0.07438 0.01633
F23 -0.00473 0.00745 0.01213
F24 -0.00344 0.00968 -0.04098
F25 0.03959 0.00368 0.01540
F26 -0.21937 0.00821 0.01203
F27 -0.02698 0.08210 -0.03028
F28 -0.00111 0.00690 0.01481
F29 -0.01399 -0.00166 0.01813
F30 0.03648 0.01829 0.00754
F31 -0.04530 0.01439 -0.00960
F32 -0.00514 -0.04156 0.04297
F33 0.06412 -0.09976 0.02162
F34 -0.00132 0.00408 0.01683
F35 -0.00412 0.00599 -0.00638
F36 -0.08820 -0.06920 -0.07186
F37 -0.21571 0.00644 0.07512
F38 0.01488 0.00122 -0.00911
F39 -0.00038 -0.00800 0.00623
F40 0.03527 0.04733 -0.00488
F41 0.03510 -0.01950 0.00077
F42 -0.01600 -0.00897 -0.03232
F43 -0.00628 0.07852 -0.04147
F44 0.03556 0.06558 -0.05895
Ti1 0.02908 -0.00202 -0.09739
Ti2 -0.01660 -0.01574 -0.07681
Mn1 0.02567 0.00295 0.02009
Mn2 -0.00765 0.00646 -0.00273
Mn3 0.00616 -0.01799 -0.00631
Fe1 -0.01759 -0.00337 -0.02652
Fe2 0.01258 -0.00104 -0.01011
Zr1 0.11847 0.01592 0.04817
Zr2 0.07119 -0.01716 -0.00009
Sn1 -0.00346 -0.00476 0.06018
Sn2 -0.04207 -0.00108 0.00273
Sn3 -0.04550 0.04244 0.04793

strain xx -1%
stress -3.2649 -0.5388 -0.3967 0.0171 -0.0319 -0.0014
ε∞ 2.485488 2.483692 2.545086 0.003982 0.001107 0.001642
F1 -0.01016 0.01161 0.00157
F2 -0.00160 0.00325 0.00655
F3 0.01473 0.00995 -0.01212
F4 -0.21793 -0.00369 -0.09477
F5 -0.01493 -0.00366 0.00885
F6 -0.00352 0.00098 -0.00329
F7 -0.00779 -0.05645 0.00901
F8 0.04658 -0.02016 0.00064
F9 -0.03481 -0.03440 0.01449
F10 -0.01538 -0.00150 0.02174
F11 0.05056 0.00512 0.01002
F12 -0.00243 -0.00678 -0.03920
F13 -0.00528 -0.00044 0.03163
F14 0.02902 0.00168 0.01806
F15 -0.24520 -0.00891 -0.00280
F16 -0.04260 0.05881 -0.06194
F17 -0.00348 -0.00560 -0.00337
F18 0.05915 0.04325 -0.01064
F19 0.04732 0.02911 0.01682
F20 -0.04026 0.02043 -0.02906
F21 0.03680 -0.00216 0.01319
F22 0.07622 0.08386 -0.01948
F23 0.00503 -0.00760 -0.01192
F24 0.00368 -0.01027 0.04050
F25 -0.04114 -0.00325 -0.01636
F26 0.24241 -0.00919 -0.01523
F27 0.03129 -0.09194 0.03443
F28 0.00119 -0.00747 -0.01610
F29 0.01472 0.00174 -0.01768
F30 -0.03903 -0.01809 -0.00792
F31 0.04696 -0.01449 0.00936
F32 0.00374 0.04672 -0.04921
F33 -0.06916 0.11159 -0.02448
F34 0.00115 -0.00395 -0.01676
F35 0.00461 -0.00644 0.00605
F36 0.08775 0.07100 0.07295
F37 0.23766 -0.00779 -0.08466
F38 -0.01596 -0.00130 0.00935
F39 0.00021 0.00868 -0.00679
F40 -0.03713 -0.04814 0.00598
F41 -0.03708 0.01956 -0.00003
F42 0.01696 0.00930 0.03441
F43 0.00745 -0.08790 0.04648
F44 -0.04190 -0.07359 0.06804
Ti1 -0.03488 0.00420 0.11311
Ti2 0.01923 0.01767 0.08998
Mn1 -0.02864 -0.00311 -0.02136
Mn2 0.00877 -0.00667 0.00434
Mn3 -0.00681 0.01983 0.00697
Fe1 0.02096 0.00344 0.03137
Fe2 -0.01392 -0.00007 0.01182
Zr1 -0.11681 -0.01209 -0.04630
Zr2 -0.06897 0.01825 0.00018
Sn1 0.00630 0.00420 -0.06708
Sn2 0.03771 -0.00116 -0.00621
Sn3 0.03860 -0.04601 -0.05320

strain yy +1%
stress 0.4955 2.9074 0.4088 -0.0257 0.0325 0.0204
ε∞ 2.488154 2.488592 2.533542 0.003590 0.000709 0.001684
F1 -0.00456 0.01316 0.00815
F2 -0.01164 -0.00265 -0.01960
F3 -0.00401 -0.01560 -0.00660
F4 -0.01290 -0.00380 0.01059
F5 0.00217 0.01110 0.01157
F6 0.00359 -0.04114 -0.00486
F7 -0.00277 0.01307 0.00277
F8 -0.06234 -0.16394 -0.03147
F9 0.03499 0.04482 -0.01086
F10 0.01438 0.00714 -0.01141
F11 -0.00389 0.00580 -0.00005
F12 0.00144 -0.01372 0.04633
F13 -0.00739 0.00832 -0.04226
F14 -0.02691 0.03425 -0.03900
F15 -0.01586 0.00555 0.00082
F16 0.01905 -0.10391 0.05702
F17 0.00477 -0.25719 0.04512
F18 -0.06729 -0.12520 0.00287
F19 -0.05610 0.15336 -0.04520
F20 0.05239 0.03153 0.06481
F21 0.00336 -0.00602 -0.00662
F22 0.01090 0.00399 -0.00040
F23 0.00810 0.00783 0.01700
F24 0.00657 -0.00413 -0.03344
F25 0.03337 -0.08951 0.03229
F26 0.01746 -0.00019 0.00489
F27 -0.01432 0.16171 -0.05154
F28 -0.00052 -0.00595 0.02776
F29 -0.01131 -0.00717 0.01833
F30 0.06878 -0.19193 0.03976
F31 -0.05177 -0.05170 -0.04109
F32 -0.00228 -0.00944 0.00866
F33 0.03520 -0.15800 0.03654
F34 -0.00425 -0.00184 0.01481
F35 0.00513 -0.00304 -0.00307
F36 -0.08308 -0.16304 -0.10304
F37 0.02055 0.00446 0.00594
F38 0.00383 0.00142 -0.01791
F39 0.00574 0.23350 0.03724
F40 0.05557 0.13527 -0.00137
F41 0.09507 0.14645 -0.00605
F42 -0.00467 0.00417 -0.02962
F43 -0.02538 0.13169 -0.05595
F44 -0.00414 -0.00710 -0.01281
Ti1 -0.00812 -0.08117 -0.02866
Ti2 -0.01524 0.12540 -0.04781
Mn1 -0.01113 0.03338 0.01084
Mn2 -0.00221 0.08597 -0.01611
Mn3 0.00015 -0.06464 -0.01022
Fe1 0.00128 0.03112 0.00698
Fe2 0.01191 -0.00418 -0.00778
Zr1 0.04352 0.11490 0.06146
Zr2 0.00229 0.05464 0.01240
Sn1 -0.02568 -0.00547 0.06610
Sn2 0.00667 -0.00019 0.00297
Sn3 -0.02848 -0.02210 0.03076

strain yy -1%
stress -0.5384 -3.1898 -0.4380 0.0260 -0.0373 -0.0185
ε∞ 2.497056 2.473699 2.545324 0.004304 0.000881 0.002024
F1 0.00461 -0.01459 -0.00969
F2 0.01255 0.00281 0.02059
F3 0.00348 0.01637 0.00700
F4 0.01361 0.00361 -0.01147
F5 -0.00203 -0.01167 -0.01240
F6 -0.00439 0.04401 0.00606
F7 0.00297 -0.01271 -0.00321
F8 0.07179 0.18056 0.03585
F9 -0.03657 -0.04597 0.01072
F10 -0.01511 -0.00629 0.01038
F11 0.00549 -0.00594 0.00090
F12 -0.00139 0.01412 -0.04683
F13 0.00802 -0.00910 0.04251
F14 0.03141 -0.03566 0.04503
F15 0.01742 -0.00616 -0.00134
F16 -0.02023 0.10480 -0.05854
F17 -0.00623 0.28338 -0.05034
F18 0.07086 0.12933 -0.00229
F19 0.06597 -0.17027 0.05215
F20 -0.05994 -0.03610 -0.07433
F21 -0.00140 0.00683 0.00720
F22 -0.01056 -0.00557 -0.00082
F23 -0.00850 -0.00817 -0.01724
F24 -0.00703 0.00396 0.03282
F25 -0.03842 0.09844 -0.03776
F26 -0.01844 0.00037 -0.00670
F27 0.01513 -0.16624 0.05514
F28 0.00059 0.00677 -0.03094
F29 0.01223 0.00625 -0.01797
F30 -0.08045 0.21129 -0.04718
F31 0.05918 0.05629 0.04714
F32 0.00131 0.00910 -0.00915
F33 -0.03654 0.16271 -0.03981
F34 0.00444 0.00238 -0.01431
F35 -0.00524 0.00354 0.00316
F36 0.08662 0.16692 0.10780
F37 -0.02120 -0.00482 -0.00696
F38 -0.00461 -0.00096 0.01879
F39 -0.00658 -0.25851 -0.04184
F40 -0.05997 -0.13822 0.00064
F41 -0.10840 -0.16093 0.00678
F42 0.00475 -0.00436 0.03117
F43 0.02756 -0.13397 0.05738
F44 0.00260 0.00969 0.01404
Ti1 0.00931 0.08953 0.03487
Ti2 0.01618 -0.13609 0.05622
Mn1 0.01314 -0.03689 -0.01034
Mn2 0.00267 -0.09433 0.01876
Mn3 -0.00053 0.07114 0.01223
Fe1 -0.00040 -0.03492 -0.00674
Fe2 -0.01341 0.00277 0.00872
Zr1 -0.04064 -0.11613 -0.05727
Zr2 0.00507 -0.05773 -0.00867
Sn1 0.02931 0.00502 -0.07380
Sn2 -0.01195 -0.00276 -0.01011
Sn3 0.02183 0.02306 -0.03606

strain zz +1%
stress 0.3660 0.4037 3.6192 0.0224 0.0096 0.0468
ε∞ 2.490064 2.479527 2.555621 0.004321 0.000995 0.001879
F1 0.01774 0.04349 0.41731
F2 0.02709 0.00695 -0.42291
F3 -0.02151 -0.04616 -0.05509
F4 0.03829 0.00058 0.01821
F5 0.00529 0.00795 -0.17884
F6 0.00108 0.00089 -0.01944
F7 -0.00005 0.00312 -0.01120
F8 -0.00163 -0.01078 -0.01110
F9 0.04661 0.08215 0.03039
F10 0.04267 0.04601 0.01628
F11 0.00213 -0.00446 0.01108
F12 0.00532 0.00300 0.47595
F13 0.02676 0.00965 -0.50693
F14 -0.00359 -0.02709 -0.03438
F15 0.03505 -0.00310 -0.01079
F16 -0.01161 -0.05112 0.10773
F17 0.01182 -0.01763 -0.00115
F18 -0.04761 -0.07524 -0.01077
F19 -0.00564 -0.01138 -0.01647
F20 0.03397 -0.00186 0.04551
F21 -0.00914 0.00542 -0.01083
F22 0.01649 0.00693 0.00145
F23 -0.01198 0.01027 0.49361
F24 -0.03063 0.00830 -0.48859
F25 0.00731 0.01376 0.02361
F26 -0.03866 0.00650 -0.01064
F27 -0.00477 0.02838 -0.02009
F28 -0.00061 -0.00460 0.01383
F29 -0.02784 -0.05188 -0.09328
F30 -0.00101 0.03412 0.02944
F31 -0.02716 0.01549 -0.04303
F32 0.00434 -0.00580 0.01974
F33 -0.02402 -0.01014 0.00072
F34 -0.02152 0.02348 0.48288
F35 -0.02115 -0.01328 -0.42970
F36 -0.07852 -0.10236 -0.16892
F37 -0.03771 0.00470 0.00764
F38 0.02848 0.01708 -0.18890
F39 -0.00083 0.01748 0.01015
F40 0.04841 0.07268 -0.01618
F41 0.01692 -0.00093 0.01548
F42 -0.02953 -0.02154 0.02151
F43 0.01489 0.05516 -0.05461
F44 -0.02132 0.00224 -0.01736
Ti1 -0.01191 0.01082 0.31513
Ti2 0.01471 -0.04720 0.27868
Mn1 0.00196 -0.01666 -0.12708
Mn2 0.01030 0.00447 0.18507
Mn3 0.00006 0.00829 0.17367
Fe1 0.00550 0.00783 0.11430
Fe2 -0.02429 -0.03201 0.04440
Zr1 0.01214 0.04040 0.12063
Zr2 0.00427 -0.01502 -0.18320
Sn1 -0.01921 -0.01331 -0.17295
Sn2 0.01531 0.00909 -0.04320
Sn3 0.03852 -0.02311 -0.12679

strain zz -1%
stress -0.4019 -0.4432 -3.9865 -0.0279 -0.0085 -0.0524
ε∞ 2.495050 2.481784 2.524730 0.003638 0.000609 0.001881
F1 -0.02383 -0.05350 -0.47560
F2 -0.03006 -0.00796 0.47285
F3 0.02423 0.05326 0.06011
F4 -0.03803 -0.00087 -0.01840
F5 -0.00651 -0.00957 0.19556
F6 -0.00130 -0.00170 0.02148
F7 -0.00009 -0.00328 0.01118
F8 0.00183 0.01233 0.01164
F9 -0.05399 -0.09443 -0.03799
F10 -0.04914 -0.05117 -0.02448
F11 -0.00086 0.00442 -0.01175
F12 -0.00602 -0.00340 -0.52268
F13 -0.02989 -0.01073 0.55620
F14 0.00344 0.02921 0.03596
F15 -0.03475 0.00269 0.01179
F16 0.01352 0.05095 -0.10937
F17 -0.01292 0.01923 0.00237
F18 0.05439 0.08610 0.01129
F19 0.00636 0.00794 0.01661
F20 -0.03499 0.00225 -0.04650
F21 0.01146 -0.00538 0.01189
F22 -0.01418 -0.00700 -0.00288
F23 0.01402 -0.01202 -0.54463
F24 0.03415 -0.01063 0.53567
F25 -0.00721 -0.01340 -0.02470
F26 0.03896 -0.00657 0.01037
F27 0.00508 -0.02822 0.02086
F28 0.00079 0.00402 -0.01314
F29 0.03294 0.05890 0.10798
F30 0.00048 -0.03202 -0.03287
F31 0.02815 -0.01533 0.04483
F32 -0.00553 0.00635 -0.02015
F33 0.02395 0.00985 -0.00031
F34 0.02424 -0.02600 -0.53196
F35 0.02605 0.01697 0.48116
F36 0.08207 0.10823 0.17300
F37 0.03807 -0.00537 -0.00717
F38 -0.03300 -0.01901 0.20713
F39 0.00068 -0.01846 -0.00974
F40 -0.05614 -0.08214 0.01860
F41 -0.01796 -0.00109 -0.01613
F42 0.03475 0.02505 -0.02416
F43 -0.01583 -0.05628 0.05493
F44 0.01817 -0.00260 0.01746
Ti1 0.01196 -0.01320 -0.34323
Ti2 -0.01588 0.05519 -0.30370
Mn1 -0.00043 0.01971 0.15312
Mn2 -0.01100 -0.00494 -0.20907
Mn3 -0.00122 -0.00916 -0.19711
Fe1 -0.00460 -0.00947 -0.12549
Fe2 0.02659 0.03312 -0.04732
Zr1 -0.00799 -0.03715 -0.11961
Zr2 -0.00386 0.01455 0.20971
Sn1 0.02221 0.01585 0.19065
Sn2 -0.01861 -0.01039 0.03571
Sn3 -0.04275 0.02628 0.14002

strain yz +2%
stress -0.0375 -0.0707 0.0324 0.7928 0.0126 0.0258
ε∞ 2.492707 2.480694 2.540128 0.015641 -0.000264 0.001129
F1 -0.00484 0.08255 0.09983
F2 0.00185 -0.03717 0.01911
F3 -0.00058 0.00491 -0.02965
F4 0.00318 0.01313 0.00272
F5 -0.00467 0.01183 0.00126
F6 0.00173 -0.01144 0.00290
F7 -0.01913 0.01499 -0.00363
F8 -0.01104 -0.04243 -0.01851
F9 -0.02942 -0.01447 0.05425
F10 -0.00648 0.00201 0.05063
F11 -0.02272 0.00832 -0.01576
F12 -0.00259 0.04436 0.01145
F13 -0.00193 -0.07089 0.04190
F14 -0.00766 -0.01876 -0.05431
F15 -0.00011 -0.00264 -0.00992
F16 0.00823 0.12336 -0.11255
F17 -0.00009 0.06041 -0.01643
F18 -0.00642 -0.00156 -0.04980
F19 0.00563 -0.07607 0.04399
F20 -0.02291 0.06568 -0.01799
F21 0.00897 -0.02056 0.01645
F22 0.01387 0.00619 0.00670
F23 0.00145 0.02934 0.03170
F24 0.00250 -0.04315 -0.02544
F25 0.00649 0.03883 0.01847
F26 -0.00461 0.00469 0.01541
F27 0.00483 -0.10076 0.05115
F28 -0.00371 0.02849 -0.00679
F29 0.00304 -0.02385 -0.06267
F30 -0.00064 0.06499 -0.02505
F31 0.00831 -0.02630 0.02712
F32 0.01968 0.01599 -0.01089
F33 -0.00606 0.08836 -0.02681
F34 -0.01793 0.02739 0.05010
F35 0.00634 -0.03190 -0.04009
F36 -0.06318 -0.15946 -0.17254
F37 -0.00413 -0.00426 0.01417
F38 -0.00338 -0.03258 0.00416
F39 0.00919 0.04686 0.01587
F40 -0.03372 0.00347 0.01777
F41 -0.02159 -0.03290 0.01126
F42 -0.01463 -0.02482 -0.02703
F43 0.01399 -0.12662 0.11863
F44 -0.01557 -0.03524 0.01512
Ti1 -0.00444 -0.04624 -0.02495
Ti2 0.02969 -0.06926 0.00087
Mn1 -0.00171 0.00012 -0.04419
Mn2 0.00530 0.01747 0.02829
Mn3 -0.01337 -0.01227 0.00398
Fe1 -0.01108 -0.02360 0.00324
Fe2 0.02240 -0.01431 -0.04319
Zr1 0.04178 0.12286 0.11036
Zr2 0.00570 0.01242 -0.00113
Sn1 0.01714 0.12700 -0.02731
Sn2 0.06379 0.01878 0.02721
Sn3 0.05520 0.01869 -0.04948

strain yz -2%
stress 0.0248 0.0326 -0.0677 -0.7984 -0.0178 -0.0318
ε∞ 2.492837 2.481193 2.539324 -0.007770 0.001827 0.002594
F1 0.00463 -0.08240 -0.10689
F2 -0.00187 0.03716 -0.01948
F3 0.00065 -0.00360 0.02658
F4 -0.00371 -0.01333 -0.00305
F5 0.00474 -0.01182 -0.00561
F6 -0.00192 0.01018 -0.00259
F7 0.01954 -0.01286 0.00275
F8 0.01277 0.04291 0.01767
F9 0.02668 0.01268 -0.05297
F10 0.00605 -0.00194 -0.04919
F11 0.02080 -0.00839 0.01617
F12 0.00264 -0.04392 -0.01213
F13 0.00236 0.07126 -0.04153
F14 0.00869 0.02131 0.05418
F15 0.00047 0.00188 0.00857
F16 -0.00945 -0.11554 0.10747
F17 -0.00018 -0.05998 0.01607
F18 0.01246 0.01083 0.04680
F19 -0.00309 0.07333 -0.04431
F20 0.02000 -0.06348 0.01744
F21 -0.00831 0.02066 -0.01543
F22 -0.01314 -0.00764 -0.00440
F23 -0.00151 -0.02787 -0.03035
F24 -0.00177 0.04474 0.02363
F25 -0.00669 -0.04086 -0.01816
F26 0.00470 -0.00481 -0.01809
F27 -0.00459 0.09848 -0.05163
F28 0.00371 -0.02903 0.00553
F29 -0.00178 0.02567 0.06676
F30 -0.00195 -0.06405 0.02469
F31 -0.00669 0.02668 -0.02752
F32 -0.02043 -0.01655 0.01117
F33 0.00611 -0.08673 0.03099
F34 0.01785 -0.02511 -0.04995
F35 -0.00664 0.03119 0.03848
F36 0.07476 0.17706 0.18988
F37 0.00529 0.00290 -0.01323
F38 0.00289 0.03182 -0.00457
F39 -0.00995 -0.04576 -0.01626
F40 0.02872 -0.01615 -0.02142
F41 0.01952 0.03250 -0.01166
F42 0.01535 0.02330 0.02712
F43 -0.01420 0.11930 -0.11518
F44 0.01355 0.03533 -0.01556
Ti1 0.00450 0.04684 0.03100
Ti2 -0.02827 0.07134 0.00332
Mn1 0.00195 -0.00030 0.04565
Mn2 -0.00522 -0.01649 -0.02408
Mn3 0.01223 0.01382 -0.00072
Fe1 0.01128 0.02375 -0.00264
Fe2 -0.02111 0.01244 0.04280
Zr1 -0.05690 -0.14271 -0.13276
Zr2 -0.00655 -0.01065 -0.01996
Sn1 -0.01683 -0.12862 0.02853
Sn2 -0.05873 -0.01702 -0.00054
Sn3 -0.05346 -0.02172 0.04860

strain xz +2%
stress 0.0461 0.0647 0.0048 0.0166 0.7633 0.0277
ε∞ 2.493851 2.481675 2.541065 0.002648 0.013394 0.003022
F1 0.06003 -0.00738 0.05007
F2 -0.04790 0.00107 0.06125
F3 0.04992 0.00083 -0.01302
F4 0.09154 -0.00523 0.04827
F5 -0.02106 -0.00395 -0.01570
F6 0.00163 -0.00443 -0.00041
F7 -0.00586 0.00534 0.00133
F8 0.00531 -0.02322 -0.01513
F9 0.00297 -0.03713 0.02663
F10 -0.01329 0.00150 0.06368
F11 0.00009 -0.01259 -0.01001
F12 0.04697 -0.00432 0.02011
F13 -0.04444 -0.00203 0.05610
F14 -0.05052 -0.01618 -0.00773
F15 -0.00650 0.00172 0.02502
F16 0.05002 -0.00688 -0.02964
F17 -0.00263 -0.01008 0.02533
F18 0.02176 -0.00535 -0.02013
F19 -0.03922 0.00020 -0.02267
F20 0.04693 -0.01352 0.07165
F21 -0.00860 0.00244 -0.01836
F22 0.04837 0.00312 -0.03707
F23 0.01893 0.00120 -0.02800
F24 -0.06389 0.00598 -0.07998
F25 0.04168 0.02054 0.01149
F26 -0.00511 0.00490 -0.03432
F27 -0.03873 0.00350 0.00702
F28 0.00196 0.02498 -0.00166
F29 -0.02770 0.00425 -0.03716
F30 0.03036 0.00648 0.01310
F31 -0.01991 0.02398 -0.06782
F32 0.03946 0.00183 0.00685
F33 0.02016 0.00919 -0.03726
F34 0.03545 -0.01009 -0.04726
F35 -0.04340 0.00744 -0.05219
F36 -0.10518 -0.07503 -0.12882
F37 0.08351 -0.00646 -0.05275
F38 -0.01120 -0.00464 0.03231
F39 0.00621 -0.00012 0.00295
F40 -0.00699 -0.02388 0.04233
F41 0.00729 -0.02493 0.04649
F42 -0.04259 -0.01601 -0.03025
F43 -0.02215 -0.00804 0.03256
F44 -0.07960 -0.00343 0.02353
Ti1 -0.13545 -0.00142 -0.05703
Ti2 -0.10508 0.03094 0.10808
Mn1 -0.01738 -0.00401 -0.01315
Mn2 0.04822 -0.01152 0.03014
Mn3 0.03978 -0.01108 -0.02235
Fe1 -0.04178 -0.00935 0.00962
Fe2 0.01154 -0.00985 -0.03626
Zr1 0.01256 0.13293 -0.01186
Zr2 -0.02433 0.02012 -0.04965
Sn1 0.07525 0.03183 -0.02363
Sn2 0.04561 0.01057 0.06972
Sn3 0.08695 0.01526 0.11558

strain xz -2%
stress -0.0765 -0.0747 -0.0315 -0.0136 -0.7641 -0.0331
ε∞ 2.491912 2.480115 2.538500 0.005262 -0.011802 0.000707
F1 -0.05978 0.00737 -0.05361
F2 0.04880 -0.00118 -0.06204
F3 -0.04986 0.00116 0.00810
F4 -0.09651 0.00417 -0.04974
F5 0.02007 0.00399 0.01272
F6 -0.00245 0.00396 -0.00111
F7 0.00505 -0.00564 -0.00057
F8 -0.00545 0.02360 0.01660
F9 -0.00410 0.03273 -0.02423
F10 0.01464 -0.00184 -0.06243
F11 0.00107 0.01386 0.01005
F12 -0.04694 0.00327 -0.02001
F13 0.04442 0.00149 -0.05729
F14 0.05267 0.01858 0.00824
F15 0.00981 -0.00170 -0.02502
F16 -0.05230 0.01041 0.02074
F17 0.00139 0.01097 -0.02454
F18 -0.01885 0.00943 0.01765
F19 0.03890 -0.00175 0.02281
F20 -0.04830 0.01772 -0.07391
F21 0.01005 -0.00216 0.01796
F22 -0.04598 -0.00188 0.03588
F23 -0.01845 -0.00092 0.03056
F24 0.06336 -0.00654 0.08145
F25 -0.04241 -0.02172 -0.01119
F26 0.00329 -0.00550 0.03378
F27 0.03799 -0.00509 -0.00703
F28 -0.00150 -0.02531 0.00136
F29 0.02717 -0.00362 0.03940
F30 -0.03111 -0.00609 -0.01138
F31 0.01961 -0.02448 0.06986
F32 -0.03892 -0.00042 -0.00718
F33 -0.01890 -0.00727 0.03596
F34 -0.03698 0.00979 0.04784
F35 0.04190 -0.00742 0.05341
F36 0.11361 0.08286 0.14060
F37 -0.07887 0.00666 0.05138
F38 0.01097 0.00396 -0.03394
F39 -0.00601 -0.00097 -0.00345
F40 0.00448 0.02127 -0.04237
F41 -0.00693 0.02632 -0.04673
F42 0.04093 0.01758 0.03229
F43 0.01749 0.00562 -0.03231
F44 0.07888 0.00192 -0.02260
Ti1 0.14221 0.00304 0.06088
Ti2 0.10188 -0.02976 -0.10649
Mn1 0.01973 0.00524 0.01251
Mn2 -0.04720 0.01036 -0.02593
Mn3 -0.04183 0.01226 0.02536
Fe1 0.04020 0.00878 -0.00789
Fe2 -0.01134 0.00805 0.03529
Zr1 -0.02866 -0.14512 0.00273
Zr2 0.02258 -0.01986 0.03930
Sn1 -0.07943 -0.03182 0.02105
Sn2 -0.03240 -0.01442 -0.05732
Sn3 -0.08171 -0.01397 -0.11536

strain xy +2%
stress -0.0218 0.0104 0.0930 0.0300 0.0288 0.8257
ε∞ 2.492712 2.481104 2.539323 0.003178 0.001867 0.011833
F1 -0.00997 -0.00268 0.00054
F2 -0.00559 -0.02220 -0.00103
F3 -0.01925 -0.00792 -0.00288
F4 0.00433 0.05246 -0.00544
F5 0.01554 -0.00391 0.01029
F6 0.00142 -0.00601 0.00432
F7 0.04267 -0.00788 -0.00329
F8 0.03731 -0.06042 -0.00477
F9 0.06605 0.07561 -0.02654
F10 -0.00046 0.03462 -0.01344
F11 -0.01353 -0.02026 -0.01411
F12 0.01708 0.00477 0.00684
F13 0.00359 -0.01309 -0.00809
F14 -0.01522 -0.01120 -0.00686
F15 0.00164 0.05065 0.00293
F16 -0.04782 0.05362 -0.00184
F17 -0.06084 0.00965 0.00600
F18 -0.08727 -0.13591 -0.01163
F19 0.00052 -0.06782 0.00756
F20 -0.02841 0.05398 -0.02592
F21 0.00236 -0.01381 0.00377
F22 -0.09715 -0.02871 0.00176
F23 0.01287 0.01021 0.01689
F24 0.01466 0.01028 0.00872
F25 0.00637 0.02015 0.00001
F26 0.01620 -0.04418 0.00365
F27 0.05982 -0.02799 0.01419
F28 0.00386 -0.00118 -0.00457
F29 -0.01126 -0.02809 0.01713
F30 -0.04059 0.11198 -0.00796
F31 0.03772 -0.03673 0.01549
F32 -0.03264 -0.00165 0.00043
F33 -0.11517 0.06911 0.00156
F34 0.01090 -0.01422 -0.01327
F35 0.00794 0.00863 0.00517
F36 -0.10294 -0.12903 -0.07700
F37 -0.00174 -0.04594 0.00251
F38 0.00338 0.00783 -0.02589
F39 0.06591 -0.00040 0.00607
F40 0.09813 0.11056 -0.02850
F41 -0.02599 0.12293 -0.02030
F42 -0.03675 -0.01809 -0.03433
F43 0.04743 -0.04073 -0.00211
F44 0.08525 0.03721 -0.00258
Ti1 -0.01729 -0.00154 0.00428
Ti2 -0.00252 -0.01127 -0.01222
Mn1 0.01476 -0.02742 -0.00810
Mn2 -0.00311 -0.00730 -0.00287
Mn3 -0.00668 0.00891 0.00131
Fe1 -0.00688 0.00460 0.00964
Fe2 0.00597 0.01078 0.01184
Zr1 -0.00187 0.03473 0.14836
Zr2 -0.03426 -0.00780 0.07732
Sn1 -0.01262 -0.05060 0.01303
Sn2 0.05732 0.02061 -0.02685
Sn3 0.09682 -0.02790 -0.00924

strain xy -2%
stress -0.0329 -0.0677 -0.1051 -0.0275 -0.0319 -0.8257
ε∞ 2.492740 2.480588 2.539962 0.004742 -0.000284 -0.008105
F1 0.00956 0.00396 0.00062
F2 0.00751 0.02290 -0.00124
F3 0.01852 0.00803 0.00251
F4 -0.00571 -0.05228 0.00502
F5 -0.01544 0.00450 -0.00975
F6 -0.00153 0.00454 -0.00227
F7 -0.04326 0.00682 0.00283
F8 -0.03777 0.05607 0.00475
F9 -0.06789 -0.07925 0.03023
F10 0.00010 -0.03229 0.01321
F11 0.01108 0.01931 0.01413
F12 -0.01858 -0.00511 -0.00835
F13 -0.00200 0.01298 0.00550
F14 0.01537 0.01223 0.00876
F15 -0.00183 -0.05134 -0.00204
F16 0.04138 -0.04844 -0.00076
F17 0.06172 -0.00728 -0.00580
F18 0.08990 0.14442 0.01212
F19 0.00122 0.06361 -0.00525
F20 0.02832 -0.04895 0.02279
F21 -0.00284 0.01430 -0.00274
F22 0.09932 0.03088 -0.00283
F23 -0.01364 -0.01141 -0.01570
F24 -0.01604 -0.01182 -0.01083
F25 -0.00706 -0.02159 -0.00143
F26 -0.01501 0.04564 -0.00440
F27 -0.06033 0.01449 -0.01049
F28 -0.00401 0.00062 0.00450
F29 0.01127 0.02680 -0.01641
F30 0.03944 -0.10630 0.00501
F31 -0.03755 0.03650 -0.01387
F32 0.03273 0.00273 -0.00091
F33 0.10065 -0.05323 -0.00266
F34 -0.01054 0.01514 0.01382
F35 -0.00854 -0.00910 -0.00801
F36 0.11137 0.14090 0.08457
F37 0.00252 0.04556 -0.00256
F38 -0.00377 -0.00743 0.02600
F39 -0.06614 -0.00261 -0.00543
F40 -0.10069 -0.11989 0.02874
F41 0.02697 -0.12222 0.02005
F42 0.03848 0.01791 0.03642
F43 -0.04842 0.02884 0.00592
F44 -0.08935 -0.03918 0.00337
Ti1 0.01823 0.00241 -0.00298
Ti2 0.00055 0.01161 0.01246
Mn1 -0.01506 0.02851 0.00877
Mn2 0.00290 0.00716 0.00356
Mn3 0.00684 -0.00836 -0.00097
Fe1 0.00800 -0.00516 -0.00937
Fe2 -0.00592 -0.01514 -0.01140
Zr1 -0.01872 -0.04171 -0.15884
Zr2 0.01162 0.00659 -0.08014
Sn1 0.01359 0.05400 -0.01402
Sn2 -0.03357 -0.01482 0.02939
Sn3 -0.05792 0.02498 0.00637
```

For the strain xx, ε∞ xx has the slope (2.500734 − 2.485488)/0.02 = 0.7623. The slope of the inverse is −ε∞⁻¹ (slope) ε∞⁻¹. Here and for the indices, ε∞ is the unstrained one of the permittivity's run, from a mesh of 2×2×2, whose xx, yy, zz, yz, xz and xy are 2.4925, 2.4806, 2.5394, 0.0040, 0.0008, 0.0019. With the light's pairs xx, yy, zz, yz, xz and xy as rows and the strains as columns, and averaged over the symmetry, p with the atoms held is:

```
-0.123   0.072   0.040   0.001  -0.008   0.000
 0.050  -0.121   0.018   0.002  -0.006  -0.002
 0.088   0.091  -0.240  -0.003  -0.010   0.002
 0.000   0.006  -0.005  -0.093   0.010   0.006
 0.005   0.001  -0.003   0.008  -0.100  -0.008
-0.004   0.003   0.000   0.006  -0.009  -0.081
```

The strain's forces shift the atoms by the inverse of the force constants times those forces, and the Raman tensors turn the shifts into a further change of ε∞, 4π/V times their product. That adds:

```
 0.193   0.095   0.168  -0.009   0.008   0.004
 0.066   0.185   0.205  -0.004   0.007  -0.003
 0.036   0.081   0.476   0.012   0.005   0.002
 0.011   0.003  -0.001   0.023  -0.003  -0.001
 0.068   0.017  -0.023  -0.019   0.029  -0.003
 0.012   0.001  -0.004  -0.004   0.001   0.004
```

So the whole tensor is:

```
 0.070   0.167   0.209  -0.009   0.000   0.004
 0.117   0.064   0.224  -0.002   0.001  -0.005
 0.123   0.173   0.237   0.009  -0.005   0.004
 0.011   0.009  -0.006  -0.070   0.007   0.005
 0.073   0.019  -0.026  -0.011  -0.071  -0.011
 0.009   0.003  -0.004   0.002  -0.009  -0.076
```

The strain zz was repeated from a mesh of 3×3×2, which returned these values of ε∞ for its two senses:

```
2.496802 2.483330 2.555853 0.004405 0.000929 0.002164
2.501571 2.485431 2.524953 0.003726 0.000561 0.002162
```

Its largest entry is p₃₃ = 0.237. The tests of the frequencies move the ions' part by up to 0.0009, and an error of 1% in every Raman tensor, half of the largest change that the finer mesh made in a tensor's square, by up to 0.0052. That repeat moves its column by up to 0.0017. In quadrature, and rounded up, that is ±0.006. The cutoff and the size of the strains weren't tested.

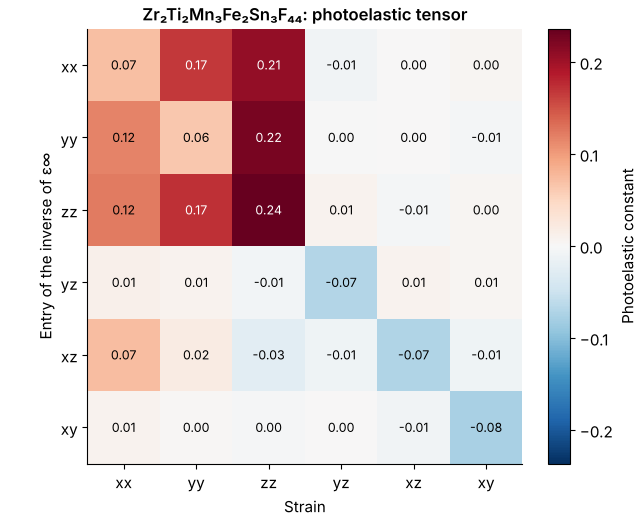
The photoelastic constants of ordering F1-6 (P1), with the atoms free: the change of each entry of the inverse of ε∞ for each strain.

The same stresses and forces give the elastic constants in GPa, with the atoms free:

```
180.4   24.0   25.9    8.8   -2.0   -0.6
 24.0  207.3   13.1    2.9   -1.5    1.8
 25.9   13.1   67.8   -5.6    1.2   -0.9
  8.8    2.9   -5.6   23.1   -0.9   -1.1
 -2.0   -1.5    1.2   -0.9   23.6    2.6
 -0.6    1.8   -0.9   -1.1    2.6   26.5
```

Their inverse gives the strains for a pressure of 1 GPa as -0.3120, -0.3615, -1.2983, -0.1540, 0.0142, -0.0347%. Through p, ε∞ then changes by 0.02186, 0.02152 and 0.02640 along x, y and z, and over 2n that is 0.00692, 0.00683 and 0.00828 in the index for each GPa.

Sound bends light in proportion to n⁶p²/ρv³. The density ρ is 4110 kg/m³, and the speed v of a compression along each axis, taken as √(C/ρ) with that axis's own constant, is 6625, 7101 and 4062 m/s. With the light's polarisation as rows and the sound's direction as columns, the figures in 10⁻¹⁵ s³/kg are:

```
0.06  0.29  2.45
0.17  0.04  2.77
0.21  0.33  3.32
```

That leaves out the coupling to shear waves along an axis of low symmetry.

The error bars are numerical, and rounded up. They leave out the functional's own error, which is usually the larger, and all effects of temperature.

```
Our DFT code, r²SCAN+rVV10+U with spin, the stress and forces of a strained cell: 56 atoms (P1 at rest), 5×5×3 k-points, 500 eV, 78 s (median of 12 runs) on one NVIDIA GB200 GPU
Our DFT code, HSE06 with spin, ε∞ of a strained cell: 56 atoms (P1 at rest), 2×2×2 k-points, 500 eV, 174 s (median of 12 runs) on one NVIDIA GB200 GPU
Our DFT code, HSE06 with spin, ε∞ of a strained cell, from a finer mesh: 56 atoms (P1 at rest), 3×3×2 k-points, 500 eV, 4.9 min (median of 2 runs) on one NVIDIA GB200 GPU
```
